# Photoelasticity: K2Na5Li19Cu4Ag2Cl32, polymorph F2

The nominal charges in K2Na5Li19Cu4Ag2Cl32 are K +1, Na +1, Li +1, Cu +1, Ag +1 and Cl -1.

## Ordering F2-210 (P1)

It stands for 75% of the polymorph at 300 K. Its modes are its own, so what follows isn't averaged with other orderings.

The modes are from r²SCAN+rVV10, and the response to a field from r²SCAN, in our DFT code.

A strain changes the refractive indices. The photoelastic tensor p is the slope of the inverse of ε∞ against the strain.

The relaxed cell was strained in each of the six ways, in both senses, with the atoms held at their fractional places. The stress in GPa, positive in tension, and the forces in eV/Å are from r²SCAN+rVV10 on a mesh of 3×3×3 k-points. ε∞ is from r²SCAN on a mesh of 2×2×2. Shears are engineering strains, and tensors are listed as xx, yy, zz, yz, xz and xy. Our DFT code returned:

```
strain xx +1%
stress 0.5877 0.2310 0.2358 0.0037 -0.0283 0.0143
ε∞ 2.946296 3.005664 2.963937 0.006850 -0.022720 0.038067
Na1 0.00481 0.00410 -0.00044
Na2 0.00626 -0.00293 0.00331
Na3 0.00224 0.00484 0.00507
Na4 0.00216 -0.00048 0.00365
Na5 0.00071 0.00209 -0.00157
Cu1 0.00376 -0.00381 -0.01223
Cu2 -0.00752 0.01460 0.00621
Cu3 0.01072 0.01852 0.00399
Cu4 -0.00415 0.00852 0.01001
Li1 -0.00910 0.00352 -0.00192
Li2 -0.00113 0.00188 -0.00079
Li3 -0.00486 0.00006 0.00446
Li4 -0.00790 0.00450 -0.00305
Li5 -0.00519 0.00282 0.00690
Li6 -0.00926 0.00265 0.00578
Li7 -0.00273 -0.00004 0.00526
Li8 0.00280 -0.00013 -0.00545
Li9 0.00841 -0.00141 -0.00618
Li10 -0.00169 -0.00078 -0.00066
Li11 0.01093 -0.00377 -0.00579
Li12 0.00123 0.00058 0.00059
Li13 0.00048 -0.00112 -0.00436
Li14 -0.00342 0.00134 0.00040
Li15 -0.00111 -0.00041 -0.00582
Li16 -0.01835 0.00532 0.01449
Li17 -0.00084 0.00023 0.00195
Li18 0.00369 -0.00048 0.00134
Li19 0.00114 -0.00070 -0.00353
Ag1 0.00547 -0.00276 -0.00863
Ag2 0.00320 0.00274 0.00251
K1 0.00211 0.00765 -0.00347
K2 0.00391 0.00036 0.01039
Cl1 0.01025 0.00212 0.00145
Cl2 0.00446 0.00285 0.00165
Cl3 -0.00224 0.00230 -0.01458
Cl4 0.00128 0.00033 -0.00102
Cl5 0.02420 -0.00129 -0.01157
Cl6 0.00945 0.00255 -0.00729
Cl7 0.00850 0.01448 -0.00985
Cl8 -0.00056 0.00005 0.00292
Cl9 0.00041 -0.02032 0.00383
Cl10 0.00571 -0.00648 0.00387
Cl11 0.00299 0.00188 -0.00811
Cl12 -0.00441 0.00176 0.00338
Cl13 -0.00807 0.00298 0.01016
Cl14 -0.00858 0.00012 -0.01451
Cl15 -0.00670 -0.01538 -0.00189
Cl16 -0.00198 0.00095 -0.00746
Cl17 -0.00062 0.00131 0.01560
Cl18 0.02870 -0.01130 -0.02610
Cl19 -0.01346 0.00200 0.01484
Cl20 -0.00434 -0.00919 -0.00484
Cl21 -0.04583 0.01578 0.04232
Cl22 -0.00209 -0.01999 0.00077
Cl23 0.01558 -0.00396 0.02371
Cl24 -0.00843 -0.02331 -0.01941
Cl25 -0.00165 0.00335 0.00008
Cl26 -0.00172 0.00022 0.00726
Cl27 -0.00925 0.00185 0.00514
Cl28 -0.01778 0.00716 0.00274
Cl29 0.00924 -0.00512 -0.00908
Cl30 0.00617 -0.00566 -0.01058
Cl31 -0.00120 -0.00384 -0.01392
Cl32 0.01519 -0.00575 -0.00191

strain xx -1%
stress -0.6230 -0.2340 -0.2490 -0.0035 0.0376 -0.0059
ε∞ 2.968153 3.034600 2.996761 0.007352 -0.024633 0.037055
Na1 -0.00407 -0.00463 0.00073
Na2 -0.00609 0.00319 -0.00223
Na3 -0.00249 -0.00437 -0.00606
Na4 -0.00288 0.00052 -0.00203
Na5 -0.00088 -0.00208 0.00135
Cu1 -0.00693 0.00544 0.01242
Cu2 0.00681 -0.01601 -0.00831
Cu3 -0.01083 -0.01912 -0.00534
Cu4 0.00533 -0.00891 -0.01097
Li1 0.00908 -0.00369 0.00013
Li2 0.00191 -0.00155 -0.00196
Li3 0.00549 -0.00030 -0.00683
Li4 0.00768 -0.00403 0.00116
Li5 0.00577 -0.00261 -0.00950
Li6 0.00995 -0.00270 -0.00831
Li7 0.00231 0.00011 -0.00848
Li8 -0.00281 0.00045 0.00390
Li9 -0.00914 0.00176 0.00510
Li10 0.00196 0.00048 -0.00035
Li11 -0.01181 0.00424 0.00587
Li12 -0.00086 -0.00065 -0.00129
Li13 -0.00104 0.00109 0.00498
Li14 0.00372 -0.00163 -0.00009
Li15 0.00164 0.00074 0.00632
Li16 0.01954 -0.00599 -0.01367
Li17 0.00122 -0.00049 -0.00158
Li18 -0.00378 0.00081 -0.00082
Li19 -0.00150 0.00086 0.00639
Ag1 -0.00615 0.00341 0.00884
Ag2 -0.00417 -0.00400 0.00024
K1 -0.00297 -0.00819 0.00425
K2 -0.00352 -0.00010 -0.00961
Cl1 -0.01119 -0.00204 -0.00205
Cl2 -0.00400 -0.00353 -0.00156
Cl3 0.00237 -0.00212 0.01478
Cl4 -0.00184 -0.00047 0.00211
Cl5 -0.02507 0.00103 0.01079
Cl6 -0.01062 -0.00218 0.00716
Cl7 -0.00866 -0.01473 0.00925
Cl8 0.00013 -0.00044 -0.00283
Cl9 -0.00206 0.01900 -0.00384
Cl10 -0.00492 0.00686 -0.00529
Cl11 -0.00264 -0.00151 0.00614
Cl12 0.00461 -0.00165 -0.00383
Cl13 0.00857 -0.00382 -0.01061
Cl14 0.01090 0.00313 0.01588
Cl15 0.00668 0.01614 0.00482
Cl16 0.00304 -0.00094 0.00549
Cl17 0.00170 -0.00247 -0.01260
Cl18 -0.02905 0.01190 0.02702
Cl19 0.01356 -0.00290 -0.01473
Cl20 0.00397 0.00985 0.00479
Cl21 0.04968 -0.01787 -0.04453
Cl22 0.00133 0.02017 0.00102
Cl23 -0.01467 0.00464 -0.02139
Cl24 0.00618 0.02260 0.01925
Cl25 0.00159 -0.00360 0.00120
Cl26 0.00148 -0.00063 -0.00405
Cl27 0.00977 -0.00205 -0.00454
Cl28 0.01871 -0.00614 -0.00277
Cl29 -0.01004 0.00561 0.01017
Cl30 -0.00588 0.00603 0.01275
Cl31 0.00126 0.00377 0.01423
Cl32 -0.01536 0.00631 0.00359

strain yy +1%
stress 0.2285 0.7140 0.2355 0.0099 -0.0165 0.0270
ε∞ 2.943183 3.007186 2.966711 0.007177 -0.023927 0.036058
Na1 0.01027 -0.00311 -0.00177
Na2 -0.00079 -0.00270 0.00307
Na3 0.01557 -0.01465 -0.00472
Na4 0.00094 0.00214 0.00303
Na5 -0.00046 -0.00056 -0.00176
Cu1 0.01167 0.00737 -0.00004
Cu2 -0.00850 -0.01889 -0.01078
Cu3 0.00209 -0.01402 0.01230
Cu4 0.00487 0.00547 -0.00148
Li1 -0.00010 0.00947 -0.00009
Li2 0.00179 0.01047 0.00108
Li3 0.00118 -0.00121 0.00031
Li4 0.00368 0.00021 0.00231
Li5 -0.00086 -0.00535 0.00081
Li6 -0.00628 -0.01485 -0.00008
Li7 0.00039 -0.00835 0.00156
Li8 0.00093 0.00307 -0.00144
Li9 0.00181 0.00082 -0.00226
Li10 0.00021 0.00103 0.00047
Li11 -0.00104 -0.00882 -0.00175
Li12 -0.00060 -0.00005 -0.00143
Li13 -0.00028 0.00025 0.00053
Li14 0.00159 0.00288 -0.00097
Li15 -0.00282 -0.00367 0.00048
Li16 -0.00293 -0.00977 -0.00138
Li17 0.00484 0.01150 0.00177
Li18 0.00146 0.00901 -0.00200
Li19 0.00232 0.00183 -0.00198
Ag1 -0.00322 -0.00471 0.00023
Ag2 -0.00069 0.00142 0.00854
K1 -0.00186 -0.00418 0.00020
K2 0.00674 -0.00947 0.00290
Cl1 0.00861 -0.00348 -0.00107
Cl2 -0.00471 -0.00835 -0.00012
Cl3 -0.02057 -0.00358 -0.02648
Cl4 0.00234 0.00348 0.00621
Cl5 0.01782 -0.00164 -0.00170
Cl6 -0.00275 -0.00522 -0.01210
Cl7 0.00513 0.01700 -0.00249
Cl8 -0.00284 0.00407 0.00216
Cl9 -0.02270 -0.06081 0.01676
Cl10 -0.00627 0.00016 0.00525
Cl11 -0.00108 0.04110 -0.02005
Cl12 -0.00057 -0.00098 0.00042
Cl13 0.01100 -0.00477 0.01063
Cl14 0.00965 0.06246 0.02110
Cl15 -0.01674 -0.01631 -0.00103
Cl16 0.02204 0.00073 -0.00760
Cl17 0.00091 -0.02513 0.01496
Cl18 0.00419 0.01119 -0.01334
Cl19 -0.00800 0.00493 0.00087
Cl20 0.01044 -0.01594 -0.01481
Cl21 -0.02224 0.01977 0.02175
Cl22 -0.00987 -0.00020 -0.00605
Cl23 -0.00282 -0.00092 -0.00132
Cl24 -0.01779 -0.02547 -0.01312
Cl25 0.00085 -0.00373 -0.00157
Cl26 0.00942 -0.00807 0.02525
Cl27 0.00044 -0.00381 0.00306
Cl28 -0.00189 0.05535 -0.00295
Cl29 0.00741 0.00672 -0.00216
Cl30 0.00002 0.00673 -0.00434
Cl31 -0.00112 0.00553 -0.00451
Cl32 -0.01020 0.00657 0.00276

strain yy -1%
stress -0.2367 -0.7902 -0.2405 -0.0112 0.0186 -0.0408
ε∞ 2.971182 3.032626 2.993893 0.007030 -0.023492 0.038904
Na1 -0.00980 0.00402 0.00241
Na2 0.00171 0.00263 -0.00222
Na3 -0.01769 0.01782 0.00508
Na4 -0.00157 -0.00246 -0.00179
Na5 0.00020 0.00094 0.00192
Cu1 -0.01415 -0.01075 -0.00184
Cu2 0.00538 0.02443 0.01063
Cu3 -0.00448 0.02158 -0.01495
Cu4 -0.00706 -0.00605 0.00767
Li1 -0.00046 -0.01017 -0.00174
Li2 -0.00144 -0.01136 -0.00348
Li3 -0.00102 0.00103 -0.00220
Li4 -0.00490 0.00060 -0.00408
Li5 0.00123 0.00599 -0.00279
Li6 0.00667 0.01671 -0.00158
Li7 -0.00052 0.00901 -0.00460
Li8 -0.00092 -0.00303 -0.00038
Li9 -0.00163 -0.00117 0.00039
Li10 0.00005 -0.00135 -0.00161
Li11 0.00116 0.01004 0.00160
Li12 0.00110 -0.00009 0.00056
Li13 -0.00028 -0.00011 -0.00036
Li14 -0.00164 -0.00327 0.00164
Li15 0.00357 0.00437 -0.00032
Li16 0.00318 0.01081 0.00333
Li17 -0.00520 -0.01321 -0.00132
Li18 -0.00189 -0.00938 0.00266
Li19 -0.00261 -0.00207 0.00420
Ag1 0.00364 0.00587 -0.00006
Ag2 0.00056 -0.00263 -0.00731
K1 0.00093 0.00494 -0.00032
K2 -0.00604 0.01081 -0.00252
Cl1 -0.00934 0.00360 0.00067
Cl2 0.00585 0.00860 0.00034
Cl3 0.02082 0.00493 0.02604
Cl4 -0.00291 -0.00431 -0.00527
Cl5 -0.01661 0.00053 -0.00059
Cl6 0.00252 0.00598 0.01183
Cl7 -0.00650 -0.01928 0.00227
Cl8 0.00244 -0.00476 -0.00199
Cl9 0.02467 0.06698 -0.01837
Cl10 0.00648 0.00007 -0.00630
Cl11 0.00126 -0.04928 0.01985
Cl12 0.00042 0.00132 -0.00045
Cl13 -0.01121 0.00407 -0.01123
Cl14 -0.00956 -0.06859 -0.02488
Cl15 0.01912 0.01818 0.00256
Cl16 -0.02249 -0.00114 0.00604
Cl17 0.00157 0.02630 -0.01167
Cl18 -0.00203 -0.01335 0.01252
Cl19 0.00774 -0.00618 0.00022
Cl20 -0.01026 0.01923 0.01528
Cl21 0.02230 -0.02042 -0.02159
Cl22 0.01015 0.00068 0.00816
Cl23 0.00466 0.00221 0.00475
Cl24 0.01783 0.02458 0.01424
Cl25 -0.00104 0.00414 0.00288
Cl26 -0.00974 0.00834 -0.02305
Cl27 -0.00029 0.00410 -0.00208
Cl28 0.00305 -0.06316 0.00253
Cl29 -0.00783 -0.00763 0.00277
Cl30 0.00028 -0.00704 0.00574
Cl31 0.00085 -0.00624 0.00402
Cl32 0.01173 -0.00703 -0.00185

strain zz +1%
stress 0.2345 0.2381 0.6142 -0.0002 0.0011 0.0067
ε∞ 2.941551 3.006622 2.968496 0.007371 -0.024408 0.038058
Na1 -0.00185 0.00129 -0.00718
Na2 -0.00555 0.00049 -0.00082
Na3 -0.01391 0.00277 -0.01645
Na4 0.00607 -0.00112 0.01119
Na5 0.00009 0.00206 0.00057
Cu1 -0.03206 0.00327 0.00774
Cu2 -0.00862 0.00950 -0.00904
Cu3 -0.00031 -0.00510 -0.02521
Cu4 0.00726 -0.01088 0.01552
Li1 -0.00465 0.00269 -0.01304
Li2 -0.00171 0.00175 -0.00167
Li3 -0.00118 -0.00027 0.00277
Li4 -0.01224 0.00557 -0.01756
Li5 0.00230 -0.00029 0.00534
Li6 -0.00235 -0.00025 -0.00461
Li7 0.00156 -0.00308 0.00130
Li8 0.00127 -0.00055 -0.00270
Li9 0.00385 -0.00076 -0.00489
Li10 -0.00543 0.00069 -0.00840
Li11 0.00673 -0.00300 0.01116
Li12 0.00741 -0.00135 0.00394
Li13 -0.00223 0.00014 -0.00276
Li14 -0.00268 0.00047 0.00337
Li15 -0.00267 0.00163 -0.00354
Li16 -0.00760 0.00319 0.01638
Li17 0.00103 -0.00375 0.01925
Li18 0.00360 0.00000 0.00625
Li19 0.00049 -0.00012 0.00182
Ag1 -0.00776 0.00012 -0.00687
Ag2 0.00234 0.00336 0.00509
K1 0.00689 0.00690 -0.00055
K2 -0.02202 -0.00210 -0.01209
Cl1 -0.00531 0.00058 -0.00195
Cl2 -0.00012 0.00442 0.00158
Cl3 -0.00591 0.00561 0.00183
Cl4 -0.00823 0.00164 -0.00577
Cl5 -0.00074 -0.00211 -0.00930
Cl6 -0.00534 0.00102 0.00928
Cl7 0.00832 0.01893 0.00076
Cl8 0.00075 -0.00178 -0.00307
Cl9 -0.00346 -0.02715 0.02000
Cl10 0.01562 0.00345 0.01288
Cl11 0.00924 0.02377 -0.03445
Cl12 -0.00071 0.00036 -0.00237
Cl13 0.00460 -0.00452 0.00307
Cl14 0.00769 0.02784 0.00029
Cl15 0.00382 -0.00709 0.00964
Cl16 -0.00165 -0.00297 0.00421
Cl17 0.01658 -0.00520 0.03864
Cl18 0.05017 -0.00328 -0.03483
Cl19 -0.01181 0.00386 0.00773
Cl20 -0.01609 -0.01824 -0.01273
Cl21 0.00165 -0.00068 0.01953
Cl22 0.01148 -0.01584 -0.00509
Cl23 0.01889 -0.00068 0.02439
Cl24 -0.00172 -0.02327 -0.01015
Cl25 -0.00205 -0.00036 0.00456
Cl26 0.01377 -0.00382 0.01149
Cl27 0.00025 0.00107 -0.00418
Cl28 -0.01203 0.01475 -0.01608
Cl29 -0.00859 -0.00129 -0.00009
Cl30 -0.00048 0.00036 0.00555
Cl31 -0.00221 0.00110 0.00628
Cl32 0.00753 -0.00375 -0.01597

strain zz -1%
stress -0.2503 -0.2378 -0.6595 0.0025 -0.0086 -0.0028
ε∞ 2.972900 3.033584 2.992113 0.006851 -0.023061 0.037002
Na1 0.00355 -0.00183 0.00748
Na2 0.00651 -0.00083 0.00333
Na3 0.01506 -0.00259 0.01752
Na4 -0.00712 0.00094 -0.00979
Na5 -0.00037 -0.00213 -0.00072
Cu1 0.03592 -0.00379 -0.00944
Cu2 0.01134 -0.01154 0.00918
Cu3 0.00328 0.00519 0.02969
Cu4 -0.00940 0.01170 -0.01586
Li1 0.00545 -0.00298 0.01214
Li2 0.00231 -0.00128 -0.00076
Li3 0.00113 0.00020 -0.00481
Li4 0.01295 -0.00528 0.01728
Li5 -0.00253 0.00069 -0.00725
Li6 0.00235 0.00029 0.00270
Li7 -0.00231 0.00320 -0.00410
Li8 -0.00103 0.00082 0.00125
Li9 -0.00397 0.00093 0.00283
Li10 0.00612 -0.00114 0.00793
Li11 -0.00746 0.00341 -0.01232
Li12 -0.00711 0.00136 -0.00462
Li13 0.00214 -0.00024 0.00319
Li14 0.00280 -0.00066 -0.00306
Li15 0.00347 -0.00144 0.00385
Li16 0.00779 -0.00317 -0.01363
Li17 -0.00184 0.00379 -0.01948
Li18 -0.00384 0.00029 -0.00609
Li19 -0.00050 0.00027 0.00067
Ag1 0.00865 -0.00022 0.00535
Ag2 -0.00221 -0.00467 -0.00257
K1 -0.00812 -0.00750 0.00020
K2 0.02530 0.00262 0.01504
Cl1 0.00552 -0.00058 0.00151
Cl2 0.00075 -0.00506 -0.00163
Cl3 0.00574 -0.00531 -0.00412
Cl4 0.00835 -0.00196 0.00710
Cl5 0.00327 0.00116 0.00803
Cl6 0.00536 -0.00086 -0.01083
Cl7 -0.00875 -0.01961 -0.00287
Cl8 -0.00128 0.00158 0.00349
Cl9 0.00213 0.02670 -0.02136
Cl10 -0.01717 -0.00343 -0.01567
Cl11 -0.01158 -0.02344 0.03512
Cl12 0.00052 -0.00015 0.00281
Cl13 -0.00562 0.00470 -0.00292
Cl14 -0.00651 -0.02602 0.00015
Cl15 -0.00507 0.00671 -0.00874
Cl16 0.00256 0.00288 -0.00677
Cl17 -0.01787 0.00452 -0.03979
Cl18 -0.05326 0.00404 0.03493
Cl19 0.01159 -0.00460 -0.00635
Cl20 0.01617 0.01967 0.01430
Cl21 -0.00382 0.00131 -0.01844
Cl22 -0.01346 0.01679 0.00709
Cl23 -0.01923 0.00134 -0.02272
Cl24 -0.00164 0.02213 0.00847
Cl25 0.00191 0.00017 -0.00342
Cl26 -0.01569 0.00399 -0.01071
Cl27 -0.00029 -0.00119 0.00565
Cl28 0.01270 -0.01352 0.01833
Cl29 0.00970 0.00102 0.00016
Cl30 0.00156 -0.00010 -0.00506
Cl31 0.00233 -0.00135 -0.00809
Cl32 -0.00718 0.00403 0.01727

strain yz +2%
stress 0.0036 0.0137 0.0002 0.4102 -0.0150 -0.0122
ε∞ 2.956468 3.020526 2.980996 0.013741 -0.021882 0.037112
Na1 0.00221 -0.00508 0.00472
Na2 -0.00431 0.00151 0.00444
Na3 -0.00750 -0.00844 0.00644
Na4 -0.00536 0.00535 -0.00267
Na5 -0.00188 -0.00354 0.00472
Cu1 0.01347 -0.00511 -0.00441
Cu2 -0.00064 0.00082 0.01844
Cu3 0.02024 0.04365 0.01653
Cu4 -0.03075 -0.08694 -0.01436
Li1 0.00348 -0.00211 0.00636
Li2 -0.00315 -0.00403 -0.00097
Li3 -0.00209 -0.00211 0.00018
Li4 -0.00197 0.00144 0.00365
Li5 -0.00627 0.00352 -0.00445
Li6 -0.00417 0.00275 -0.00290
Li7 -0.00269 -0.00256 -0.00680
Li8 -0.00131 -0.00298 -0.00395
Li9 0.00487 -0.00399 -0.00258
Li10 0.00016 -0.00282 0.00176
Li11 0.00129 0.00156 -0.00332
Li12 0.00122 -0.00141 -0.00270
Li13 0.00287 -0.00177 0.00220
Li14 -0.00044 -0.00093 0.00179
Li15 0.00244 0.00091 0.00184
Li16 0.00346 -0.00679 0.00519
Li17 -0.01301 0.00269 -0.00603
Li18 0.00065 0.00363 -0.00243
Li19 0.00467 0.00136 0.00328
Ag1 0.00760 0.00999 0.00241
Ag2 0.00771 0.01884 0.00043
K1 0.00728 0.00595 0.01452
K2 0.00255 0.01126 0.00184
Cl1 0.00204 -0.00112 -0.00221
Cl2 -0.00067 -0.00265 0.01032
Cl3 -0.00083 -0.01340 0.00527
Cl4 0.00433 0.01215 0.00489
Cl5 0.00941 0.02586 -0.00278
Cl6 -0.00150 0.01070 0.00104
Cl7 -0.00270 -0.01095 -0.00271
Cl8 -0.00143 0.00296 -0.00345
Cl9 0.01422 0.06013 -0.03091
Cl10 0.00637 0.02325 0.00361
Cl11 0.00825 -0.03518 0.01163
Cl12 0.00202 -0.00074 -0.00221
Cl13 -0.00319 -0.01303 -0.00731
Cl14 0.01164 0.07243 0.02694
Cl15 0.00513 -0.02346 -0.00331
Cl16 0.00414 0.01321 -0.00491
Cl17 -0.01384 0.00498 -0.02475
Cl18 -0.00553 -0.00138 -0.00648
Cl19 -0.01246 -0.01494 0.00710
Cl20 0.00200 -0.00343 0.00413
Cl21 -0.02240 0.00845 -0.00044
Cl22 -0.00570 -0.02567 -0.00845
Cl23 0.00013 -0.01245 0.00549
Cl24 -0.02453 -0.01819 -0.03325
Cl25 -0.00348 -0.00154 0.00347
Cl26 0.00098 0.00633 -0.00435
Cl27 0.00005 0.00640 0.00339
Cl28 -0.00368 -0.01505 0.01536
Cl29 0.00742 -0.00282 -0.00366
Cl30 0.01178 -0.00880 -0.00102
Cl31 0.00499 -0.00619 0.00756
Cl32 0.00638 -0.01052 -0.01115

strain yz -2%
stress -0.0110 -0.0282 0.0055 -0.4039 0.0081 0.0167
ε∞ 2.958265 3.020207 2.980207 0.000466 -0.025585 0.037999
Na1 -0.00083 0.00447 -0.00519
Na2 0.00496 -0.00172 -0.00254
Na3 0.00755 0.00897 -0.00707
Na4 0.00480 -0.00572 0.00503
Na5 0.00192 0.00359 -0.00437
Cu1 -0.01559 0.00463 0.00389
Cu2 0.00087 -0.00051 -0.02164
Cu3 -0.02190 -0.04413 -0.01609
Cu4 0.03023 0.09109 0.01454
Li1 -0.00332 0.00217 -0.00857
Li2 0.00389 0.00439 -0.00146
Li3 0.00222 0.00173 -0.00200
Li4 0.00177 -0.00081 -0.00527
Li5 0.00630 -0.00316 0.00247
Li6 0.00408 -0.00265 0.00074
Li7 0.00198 0.00262 0.00362
Li8 0.00168 0.00354 0.00241
Li9 -0.00483 0.00409 0.00059
Li10 0.00014 0.00252 -0.00297
Li11 -0.00172 -0.00156 0.00305
Li12 -0.00064 0.00121 0.00183
Li13 -0.00323 0.00170 -0.00174
Li14 0.00046 0.00084 -0.00112
Li15 -0.00200 -0.00051 -0.00146
Li16 -0.00349 0.00671 -0.00260
Li17 0.01242 -0.00271 0.00699
Li18 -0.00063 -0.00313 0.00285
Li19 -0.00486 -0.00122 -0.00085
Ag1 -0.00708 -0.00927 -0.00301
Ag2 -0.00722 -0.01888 0.00270
K1 -0.00733 -0.00606 -0.01346
K2 -0.00182 -0.01114 -0.00149
Cl1 -0.00271 0.00137 0.00132
Cl2 0.00109 0.00117 -0.01020
Cl3 0.00025 0.01195 -0.00484
Cl4 -0.00531 -0.01171 -0.00400
Cl5 -0.00901 -0.02526 0.00114
Cl6 0.00069 -0.00973 -0.00236
Cl7 0.00217 0.01041 0.00127
Cl8 0.00127 -0.00333 0.00392
Cl9 -0.01554 -0.06021 0.03041
Cl10 -0.00683 -0.02359 -0.00246
Cl11 -0.00977 0.03406 -0.01159
Cl12 -0.00237 0.00101 0.00213
Cl13 0.00299 0.01294 0.00746
Cl14 -0.01259 -0.07581 -0.02833
Cl15 -0.00312 0.02287 0.00544
Cl16 -0.00362 -0.01134 0.00229
Cl17 0.01526 -0.00624 0.02776
Cl18 0.00614 0.00177 0.00384
Cl19 0.01172 0.01446 -0.00530
Cl20 -0.00209 0.00470 -0.00400
Cl21 0.02287 -0.00931 0.00314
Cl22 0.00541 0.02432 0.00958
Cl23 0.00259 0.01205 -0.00083
Cl24 0.02396 0.02009 0.03058
Cl25 0.00345 0.00178 -0.00223
Cl26 -0.00102 -0.00726 0.00652
Cl27 -0.00016 -0.00635 -0.00262
Cl28 0.00393 0.01594 -0.01557
Cl29 -0.00727 0.00431 0.00392
Cl30 -0.01128 0.00825 0.00289
Cl31 -0.00515 0.00597 -0.00855
Cl32 -0.00470 0.00961 0.01147

strain xz +2%
stress -0.0908 -0.0412 -0.0138 -0.0147 0.4487 0.0057
ε∞ 2.958246 3.019300 2.977982 0.008279 -0.023425 0.037427
Na1 -0.00190 -0.00193 -0.00398
Na2 0.00547 0.00012 -0.00730
Na3 0.01394 -0.00239 -0.02726
Na4 0.00374 0.00268 0.00608
Na5 -0.00010 -0.00016 0.00007
Cu1 0.02071 -0.00731 -0.03716
Cu2 0.01344 -0.01256 -0.04483
Cu3 -0.00726 0.02049 -0.03138
Cu4 0.01966 -0.03019 0.00378
Li1 -0.00050 0.00371 -0.02018
Li2 -0.00176 -0.00246 -0.00300
Li3 0.01256 -0.00506 0.00407
Li4 -0.00664 -0.00028 -0.02622
Li5 0.01684 -0.00369 0.00391
Li6 0.01116 -0.00660 -0.00538
Li7 0.01010 -0.00162 0.00583
Li8 -0.00096 0.00069 -0.00210
Li9 -0.01943 0.00421 0.00877
Li10 -0.00594 0.00055 -0.00340
Li11 -0.01141 0.00138 0.01594
Li12 0.00177 -0.00075 0.00720
Li13 -0.00304 0.00073 -0.00219
Li14 0.00786 -0.00192 -0.00342
Li15 -0.00934 0.00282 -0.00349
Li16 0.04009 -0.00357 -0.01666
Li17 0.00661 -0.00854 0.00631
Li18 0.00335 0.00224 0.00534
Li19 -0.01003 -0.00069 0.00274
Ag1 -0.01545 0.00633 -0.01166
Ag2 -0.00370 0.00004 -0.00393
K1 -0.01281 0.00684 0.01193
K2 0.02321 0.00103 -0.05113
Cl1 0.00443 0.00213 -0.00899
Cl2 0.00206 -0.00059 -0.00026
Cl3 -0.01704 0.00295 -0.00337
Cl4 -0.00347 0.00661 -0.01561
Cl5 -0.01526 0.00448 -0.00638
Cl6 0.00238 -0.00220 -0.00213
Cl7 -0.01455 -0.00289 0.00610
Cl8 0.00443 -0.00454 -0.00060
Cl9 0.01303 0.01186 0.00900
Cl10 0.01354 0.01029 0.02859
Cl11 -0.01613 -0.00145 0.03415
Cl12 0.00548 0.00383 -0.00549
Cl13 0.00575 -0.00143 0.00835
Cl14 -0.00480 0.01301 0.05210
Cl15 -0.01562 0.00816 0.02623
Cl16 -0.00421 0.00557 -0.01114
Cl17 0.02073 -0.02763 0.03350
Cl18 -0.05619 -0.00138 0.08140
Cl19 0.00010 -0.00667 0.01220
Cl20 0.00659 0.00298 -0.02070
Cl21 0.03829 -0.01418 -0.01877
Cl22 0.00274 0.01782 0.02879
Cl23 0.00632 -0.00248 0.01131
Cl24 0.00523 -0.01096 -0.01607
Cl25 -0.00210 -0.00455 -0.00106
Cl26 0.00228 0.00043 0.02680
Cl27 0.01076 0.00338 -0.00316
Cl28 0.00190 -0.00642 -0.01946
Cl29 -0.02406 0.00633 -0.01724
Cl30 -0.02648 0.01307 -0.00296
Cl31 -0.03320 0.00456 -0.00443
Cl32 -0.01316 0.00573 0.02200

strain xz -2%
stress 0.0414 0.0291 -0.0334 0.0087 -0.4449 -0.0022
ε∞ 2.955380 3.020721 2.981981 0.006051 -0.023894 0.037718
Na1 0.00377 0.00120 0.00465
Na2 -0.00508 0.00013 0.00653
Na3 -0.01275 0.00262 0.02570
Na4 -0.00561 -0.00237 -0.00587
Na5 -0.00074 -0.00006 -0.00004
Cu1 -0.01513 0.00730 0.03384
Cu2 -0.01033 0.00905 0.04138
Cu3 0.00903 -0.02177 0.03277
Cu4 -0.02014 0.03121 -0.00815
Li1 0.00268 -0.00450 0.01985
Li2 0.00231 0.00282 0.00046
Li3 -0.01231 0.00495 -0.00690
Li4 0.00871 0.00022 0.02656
Li5 -0.01699 0.00411 -0.00741
Li6 -0.01017 0.00622 0.00283
Li7 -0.01096 0.00201 -0.00991
Li8 0.00102 -0.00030 0.00118
Li9 0.01769 -0.00370 -0.00905
Li10 0.00697 -0.00102 0.00341
Li11 0.00952 -0.00065 -0.01733
Li12 -0.00180 0.00085 -0.00838
Li13 0.00319 -0.00069 0.00340
Li14 -0.00721 0.00143 0.00369
Li15 0.01040 -0.00264 0.00511
Li16 -0.03768 0.00276 0.01591
Li17 -0.00703 0.00867 -0.00706
Li18 -0.00353 -0.00191 -0.00547
Li19 0.00949 0.00100 0.00055
Ag1 0.01667 -0.00612 0.01247
Ag2 0.00348 -0.00182 0.00572
K1 0.01133 -0.00824 -0.00950
K2 -0.02147 0.00002 0.04872
Cl1 -0.00459 -0.00243 0.00860
Cl2 -0.00166 -0.00042 -0.00007
Cl3 0.01630 -0.00309 0.00454
Cl4 0.00383 -0.00748 0.01841
Cl5 0.01327 -0.00510 0.00631
Cl6 -0.00387 0.00272 0.00093
Cl7 0.01125 0.00116 -0.00615
Cl8 -0.00443 0.00448 0.00057
Cl9 -0.01583 -0.01205 -0.00957
Cl10 -0.01756 -0.00976 -0.02842
Cl11 0.01263 0.00145 -0.03189
Cl12 -0.00557 -0.00390 0.00484
Cl13 -0.00463 0.00074 -0.00901
Cl14 0.00273 -0.01112 -0.05160
Cl15 0.01607 -0.00733 -0.02352
Cl16 0.00461 -0.00547 0.00953
Cl17 -0.01888 0.02667 -0.03405
Cl18 0.04768 0.00285 -0.07475
Cl19 -0.00006 0.00629 -0.01272
Cl20 -0.00539 0.00027 0.02223
Cl21 -0.03472 0.01269 0.01548
Cl22 -0.00357 -0.01635 -0.02798
Cl23 -0.00692 0.00305 -0.01029
Cl24 -0.00600 0.01111 0.01725
Cl25 0.00228 0.00439 0.00226
Cl26 -0.00260 -0.00029 -0.02493
Cl27 -0.01007 -0.00407 0.00376
Cl28 0.00207 0.00760 0.01876
Cl29 0.02393 -0.00605 0.01983
Cl30 0.02596 -0.01233 0.00567
Cl31 0.03242 -0.00425 0.00553
Cl32 0.01404 -0.00479 -0.01916

strain xy +2%
stress 0.0148 0.0572 0.0064 -0.0176 0.0070 0.4092
ε∞ 2.959434 3.019341 2.982434 0.006913 -0.023947 0.042441
Na1 0.00694 0.01396 0.00290
Na2 -0.00433 -0.00495 0.00040
Na3 0.01250 0.02338 -0.00736
Na4 0.00018 0.00187 -0.00164
Na5 0.00364 -0.00279 -0.00038
Cu1 -0.02553 0.01270 0.02965
Cu2 0.00751 0.02792 -0.00929
Cu3 0.02926 0.05627 0.01973
Cu4 0.01052 0.02163 -0.00678
Li1 0.00915 0.00636 0.00329
Li2 0.00459 0.00912 -0.00158
Li3 0.00371 -0.00181 -0.00161
Li4 0.00963 0.00120 -0.00195
Li5 0.00582 -0.00060 -0.00727
Li6 -0.00048 -0.00706 -0.00733
Li7 -0.00079 -0.00276 -0.00339
Li8 -0.00073 0.00125 -0.00073
Li9 -0.00390 0.00616 0.00297
Li10 -0.00010 -0.00135 0.00018
Li11 -0.00491 -0.00259 -0.00014
Li12 -0.00087 0.00152 -0.00226
Li13 -0.00005 0.00054 0.00594
Li14 0.00019 0.00087 0.00064
Li15 -0.00091 -0.00099 0.00198
Li16 0.00353 -0.00624 0.00100
Li17 0.00631 0.00967 -0.00967
Li18 -0.00194 0.00172 -0.00096
Li19 -0.00143 0.00155 0.00335
Ag1 -0.00187 -0.00967 0.00880
Ag2 -0.00066 -0.00223 0.00618
K1 0.01545 -0.00157 0.00512
K2 -0.00012 0.01583 0.00099
Cl1 0.00509 0.02050 0.00364
Cl2 0.00559 -0.01103 -0.00092
Cl3 -0.00278 -0.01415 -0.00737
Cl4 0.00128 0.00710 0.00551
Cl5 0.00512 0.00268 0.00101
Cl6 -0.00495 0.01351 -0.01035
Cl7 -0.00253 0.00502 -0.00018
Cl8 0.00209 -0.00258 -0.00318
Cl9 -0.01700 -0.03784 0.00650
Cl10 -0.01416 -0.01295 0.00435
Cl11 -0.00654 -0.01511 0.00432
Cl12 0.00413 -0.00287 0.00357
Cl13 0.01452 0.00336 0.00571
Cl14 -0.02123 0.02178 0.00182
Cl15 -0.03463 -0.02248 0.01495
Cl16 0.00970 0.01337 -0.00128
Cl17 -0.01654 -0.01435 -0.01123
Cl18 -0.01360 -0.01084 -0.01457
Cl19 -0.00073 0.00234 -0.00938
Cl20 0.02358 0.00216 -0.00909
Cl21 0.03163 -0.02710 -0.02110
Cl22 -0.00291 -0.00654 -0.00347
Cl23 -0.01086 -0.01116 -0.00842
Cl24 -0.02706 -0.05917 -0.01928
Cl25 0.00382 -0.00088 -0.00429
Cl26 0.00584 -0.00056 0.01175
Cl27 0.00183 -0.00201 0.00295
Cl28 0.01951 -0.01945 -0.00042
Cl29 -0.01123 0.01648 0.00588
Cl30 -0.00748 0.00085 0.01082
Cl31 -0.00551 -0.00591 0.00274
Cl32 -0.01433 -0.00109 0.00823

strain xy -2%
stress -0.0264 -0.0773 -0.0130 0.0114 -0.0006 -0.4229
ε∞ 2.955290 3.021075 2.978368 0.007292 -0.023419 0.032542
Na1 -0.00696 -0.01684 -0.00287
Na2 0.00446 0.00586 0.00118
Na3 -0.01358 -0.02545 0.00708
Na4 -0.00097 -0.00187 0.00347
Na5 -0.00360 0.00248 0.00037
Cu1 0.02195 -0.01434 -0.02972
Cu2 -0.00949 -0.03369 0.00721
Cu3 -0.03367 -0.06457 -0.02315
Cu4 -0.01149 -0.02420 0.00875
Li1 -0.00941 -0.00683 -0.00534
Li2 -0.00375 -0.00908 -0.00082
Li3 -0.00350 0.00179 -0.00042
Li4 -0.01063 -0.00162 0.00029
Li5 -0.00560 0.00112 0.00510
Li6 0.00020 0.00734 0.00577
Li7 0.00015 0.00347 0.00036
Li8 0.00097 -0.00086 -0.00091
Li9 0.00412 -0.00570 -0.00470
Li10 0.00028 0.00111 -0.00110
Li11 0.00437 0.00302 -0.00009
Li12 0.00139 -0.00159 0.00135
Li13 -0.00071 -0.00070 -0.00553
Li14 0.00006 -0.00124 -0.00024
Li15 0.00145 0.00146 -0.00162
Li16 -0.00271 0.00629 0.00022
Li17 -0.00620 -0.00994 0.01045
Li18 0.00190 -0.00191 0.00147
Li19 0.00120 -0.00138 -0.00112
Ag1 0.00147 0.00943 -0.00850
Ag2 0.00114 0.00255 -0.00428
K1 -0.01543 0.00027 -0.00485
K2 0.00014 -0.01766 -0.00024
Cl1 -0.00633 -0.02049 -0.00363
Cl2 -0.00581 0.01042 0.00106
Cl3 0.00147 0.01372 0.00624
Cl4 -0.00212 -0.00725 -0.00475
Cl5 -0.00373 -0.00351 -0.00339
Cl6 0.00422 -0.01389 0.00981
Cl7 0.00183 -0.00715 -0.00163
Cl8 -0.00222 0.00203 0.00314
Cl9 0.01786 0.03890 -0.00760
Cl10 0.01531 0.01230 -0.00687
Cl11 0.00451 0.01546 -0.00559
Cl12 -0.00404 0.00315 -0.00348
Cl13 -0.01456 -0.00181 -0.00518
Cl14 0.02076 -0.01871 -0.00292
Cl15 0.03862 0.02779 -0.01183
Cl16 -0.00824 -0.01294 -0.00102
Cl17 0.01844 0.01506 0.01485
Cl18 0.01562 0.01427 0.01381
Cl19 -0.00041 -0.00240 0.01118
Cl20 -0.02405 0.00045 0.00966
Cl21 -0.03000 0.02712 0.02046
Cl22 0.00236 0.00792 0.00466
Cl23 0.01229 0.01171 0.01194
Cl24 0.03297 0.06591 0.02158
Cl25 -0.00437 0.00087 0.00576
Cl26 -0.00620 0.00072 -0.00938
Cl27 -0.00181 0.00219 -0.00242
Cl28 -0.02100 0.02188 0.00209
Cl29 0.01198 -0.01604 -0.00451
Cl30 0.00779 -0.00088 -0.00937
Cl31 0.00541 0.00576 -0.00289
Cl32 0.01594 0.00070 -0.00732
```

For the strain xx, ε∞ xx has the slope (2.946296 − 2.968153)/0.02 = -1.0929. The slope of the inverse is −ε∞⁻¹ (slope) ε∞⁻¹. Here and for the indices, ε∞ is the unstrained one of the permittivity's run, from a mesh of 2×2×2, whose xx, yy, zz, yz, xz and xy are 2.9623, 3.0256, 2.9816, 0.0078, -0.0227, 0.0396. With the light's pairs xx, yy, zz, yz, xz and xy as rows and the strains as columns, and averaged over the symmetry, p with the atoms held is:

```
 0.125   0.159   0.179   0.005  -0.008  -0.011
 0.158   0.139   0.148  -0.001   0.004   0.005
 0.184   0.153   0.133  -0.002   0.011  -0.011
 0.002  -0.002  -0.004  -0.037  -0.006   0.001
-0.008   0.005   0.010  -0.010  -0.001   0.001
-0.009   0.012  -0.010   0.002   0.001  -0.028
```

The strain's forces shift the atoms by the inverse of the force constants times those forces, and the Raman tensors turn the shifts into a further change of ε∞, 4π/V times their product. That adds:

```
 0.011  -0.004   0.027  -0.003   0.002  -0.011
 0.031   0.022   0.019  -0.001  -0.007  -0.001
 0.020   0.006   0.025  -0.003   0.001  -0.006
-0.003  -0.009  -0.010   0.001   0.009  -0.004
-0.007   0.004  -0.003  -0.002   0.009   0.001
 0.001  -0.001  -0.010   0.003  -0.002  -0.003
```

So the whole tensor is:

```
 0.136   0.155   0.206   0.002  -0.006  -0.022
 0.189   0.161   0.167  -0.001  -0.003   0.004
 0.204   0.159   0.158  -0.005   0.012  -0.018
-0.001  -0.010  -0.013  -0.035   0.002  -0.003
-0.015   0.009   0.007  -0.012   0.008   0.002
-0.008   0.011  -0.020   0.005  -0.001  -0.031
```

The strain xx was repeated from a mesh of 3×3×3, which returned these values of ε∞ for its two senses:

```
2.951173 3.011256 2.965398 0.007464 -0.021906 0.039908
2.973441 3.040274 2.998249 0.007990 -0.023807 0.038889
```

Its largest entry is p₁₃ = 0.206. The tests of the frequencies move the ions' part by up to 0.0001, and the Raman tensors' error by up to 0.0003. That repeat moves its column by up to 0.0023. In quadrature, and rounded up, that is ±0.003. The cutoff and the size of the strains weren't tested.

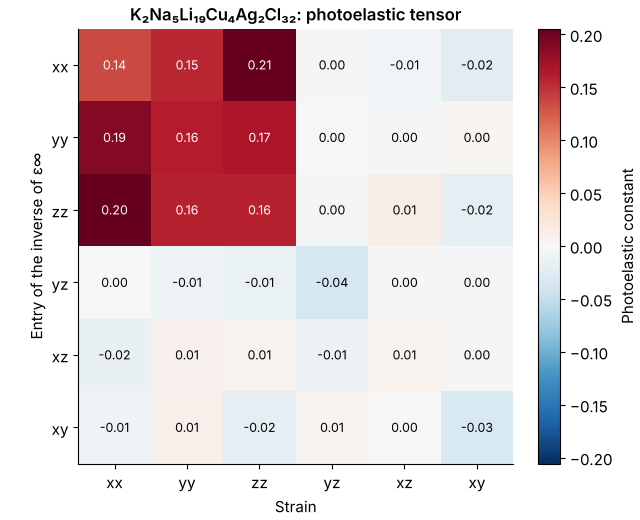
The photoelastic constants of ordering F2-210 (P1), with the atoms free: the change of each entry of the inverse of ε∞ for each strain.

The same stresses and forces give the elastic constants in GPa, with the atoms free:

```
51.0  20.1  20.5   0.1  -1.5   1.9
20.1  64.6  22.8   1.4  -0.4   2.1
20.5  22.8  48.1   1.8   0.4   2.2
 0.1   1.4   1.8  16.5  -0.9  -1.3
-1.5  -0.4   0.4  -0.9  15.2   0.1
 1.9   2.1   2.2  -1.3   0.1  17.7
```

Their inverse gives the strains for a pressure of 1 GPa as -1.1817, -0.7620, -1.2401, 0.2310, -0.0876, 0.3924%. Through p, ε∞ then changes by 0.04745, 0.05043 and 0.05038 along x, y and z, and over 2n that is 0.01378, 0.01450 and 0.01459 in the index for each GPa.

Sound bends light in proportion to n⁶p²/ρv³. The density ρ is 2685 kg/m³, and the speed v of a compression along each axis, taken as √(C/ρ) with that axis's own constant, is 4356, 4904 and 4234 m/s. With the light's polarisation as rows and the sound's direction as columns, the figures in 10⁻¹⁵ s³/kg are:

```
2.16  1.97  5.39
4.47  2.26  3.77
4.98  2.10  3.23
```

That leaves out the coupling to shear waves along an axis of low symmetry.

The error bars are numerical, and rounded up. They leave out the functional's own error, which is usually the larger, and all effects of temperature.

These are this log's own runs. The modes and the unstrained crystal's tensors are from those of the earlier logs, whose wall times name their builds.

```
Our DFT code, r²SCAN+rVV10, the stress and forces of a strained cell: 64 atoms (P1 at rest), 3×3×3 k-points, 500 eV, 36 s (median of 12 runs) on one NVIDIA H100 GPU
Our DFT code, r²SCAN, ε∞ of a strained cell: 64 atoms (P1 at rest), 2×2×2 k-points, 500 eV, 100 s (median of 12 runs) on one NVIDIA H100 GPU; the unmoved cell's ε∞ took 6 s, but in a newer build
Our DFT code, r²SCAN, ε∞ of a strained cell, from a finer mesh: 64 atoms (P1 at rest), 3×3×3 k-points, 500 eV, 3.5 min (median of 2 runs) on one NVIDIA H100 GPU
```
